# Raman spectra of a single crystal: Ca2Mn2Al6Fe5HgO20, polymorph F1

The nominal charges in Ca2Mn2Al6Fe5HgO20 are Ca +2, Mn +3, Al +3, Fe +2, Hg +2 and O -2.

## Ordering F1-2 (P1)

It stands for 95% of the polymorph at 300 K. Its modes are its own, so what follows isn't averaged with other orderings.

The modes are from r²SCAN+rVV10 with a Hubbard U of 4.05 eV on Fe and 3.64 eV on Mn, and the response to a field from HSE06, in our DFT code. The log of the vibrations tells of the spins and the U.

A single crystal shows a mode's Raman tensor entry by entry. With the laser polarised along i and the analyser along j, a line's area goes as the square of the entry ij, summed over a degenerate mode's partners, times (ν₀ − ν)⁴ (n + 1)/ν, as in a powder. The tensors are those calculated for the Raman spectrum, in the Cartesian axes of the relaxed cell, and are printed in its log.

The largest area is that of the mode at 694 cm⁻¹ (A) in the geometry yy, where the squared entry is 22.3698 Å⁴/amu. With that as 100, at 532 nm and 300 K, the areas are:

| cm⁻¹ | Symmetry | xx | yy | zz | yz | xz | xy |
| --- | --- | --- | --- | --- | --- | --- | --- |
| 46.9 | A | 0.0 | 0.3 | 0.3 | 6.3 | 0.3 | 0.0 |
| 51.7 | A | 0.3 | 5.2 | 1.0 | 1.7 | 0.0 | 0.0 |
| 66.6 | A | 0.2 | 2.0 | 0.0 | 0.0 | 0.5 | 2.1 |
| 67.8 | A | 4.7 | 8.6 | 0.2 | 4.3 | 0.1 | 0.1 |
| 73.9 | A | 0.2 | 1.1 | 2.5 | 0.6 | 0.0 | 0.1 |
| 91.0 | A | 0.0 | 0.2 | 3.8 | 0.6 | 0.1 | 0.1 |
| 97.9 | A | 0.4 | 0.6 | 12.9 | 3.2 | 0.3 | 0.0 |
| 106.6 | A | 1.2 | 0.5 | 1.7 | 0.4 | 2.1 | 0.9 |
| 108.4 | A | 1.0 | 3.7 | 6.6 | 0.3 | 1.1 | 2.8 |
| 126.1 | A | 1.3 | 0.0 | 0.2 | 1.5 | 0.7 | 2.1 |
| 133.4 | A | 0.0 | 0.0 | 0.1 | 0.0 | 0.0 | 0.0 |
| 152.6 | A | 0.1 | 5.4 | 18.6 | 0.9 | 0.0 | 0.8 |
| 153.9 | A | 0.0 | 4.2 | 9.3 | 0.7 | 0.0 | 0.2 |
| 162.6 | A | 0.1 | 0.1 | 0.5 | 0.1 | 0.2 | 0.0 |
| 166.1 | A | 0.1 | 0.1 | 0.5 | 0.3 | 0.0 | 0.1 |
| 167.2 | A | 0.0 | 0.2 | 0.1 | 0.0 | 0.1 | 0.2 |
| 176.5 | A | 0.4 | 0.0 | 0.3 | 0.7 | 0.0 | 0.5 |
| 179.1 | A | 0.0 | 0.1 | 1.3 | 0.0 | 0.1 | 0.7 |
| 181.3 | A | 0.1 | 0.0 | 0.6 | 0.6 | 0.0 | 2.0 |
| 183.9 | A | 2.3 | 0.1 | 0.9 | 1.0 | 0.0 | 0.0 |
| 192.6 | A | 0.1 | 0.6 | 0.0 | 1.1 | 0.0 | 0.1 |
| 196.9 | A | 0.0 | 0.2 | 0.6 | 0.0 | 0.7 | 0.0 |
| 198.0 | A | 0.2 | 0.4 | 1.1 | 0.1 | 0.0 | 0.6 |
| 199.6 | A | 0.6 | 0.3 | 0.8 | 0.5 | 0.0 | 0.0 |
| 204.7 | A | 0.0 | 0.0 | 0.0 | 0.0 | 0.6 | 0.2 |
| 211.8 | A | 0.0 | 5.4 | 0.3 | 0.7 | 0.1 | 0.0 |
| 218.7 | A | 2.3 | 0.2 | 1.7 | 2.2 | 0.0 | 0.0 |
| 226.7 | A | 0.2 | 1.3 | 0.7 | 0.6 | 0.1 | 0.0 |
| 229.6 | A | 0.0 | 0.0 | 0.0 | 0.4 | 0.0 | 0.0 |
| 236.5 | A | 0.0 | 0.2 | 0.1 | 1.4 | 0.2 | 0.2 |
| 242.7 | A | 0.1 | 0.0 | 0.0 | 0.0 | 0.1 | 0.0 |
| 246.4 | A | 0.3 | 1.2 | 0.7 | 0.0 | 0.1 | 0.1 |
| 255.9 | A | 0.0 | 2.0 | 2.4 | 0.8 | 0.0 | 0.5 |
| 262.9 | A | 0.8 | 1.3 | 0.5 | 0.0 | 0.0 | 0.0 |
| 275.0 | A | 4.6 | 5.2 | 2.1 | 0.0 | 0.1 | 0.6 |
| 283.9 | A | 0.3 | 0.1 | 0.3 | 0.2 | 3.0 | 1.0 |
| 291.5 | A | 0.6 | 1.0 | 3.0 | 0.9 | 0.1 | 0.2 |
| 295.6 | A | 0.3 | 0.1 | 0.1 | 0.3 | 0.2 | 0.5 |
| 310.7 | A | 0.0 | 0.0 | 0.0 | 0.1 | 5.9 | 0.0 |
| 316.0 | A | 0.4 | 0.6 | 0.3 | 0.2 | 0.6 | 1.9 |
| 323.7 | A | 0.1 | 1.1 | 0.0 | 1.6 | 0.1 | 0.3 |
| 330.4 | A | 2.0 | 1.2 | 0.0 | 0.1 | 0.4 | 0.3 |
| 336.6 | A | 1.8 | 0.6 | 0.8 | 0.2 | 0.4 | 0.5 |
| 338.2 | A | 0.2 | 0.7 | 1.0 | 0.9 | 0.8 | 0.0 |
| 341.3 | A | 0.0 | 0.6 | 0.4 | 0.2 | 0.2 | 1.4 |
| 349.3 | A | 1.4 | 2.0 | 1.0 | 0.0 | 0.3 | 1.1 |
| 355.1 | A | 0.1 | 1.8 | 0.4 | 0.1 | 0.2 | 0.1 |
| 361.5 | A | 0.1 | 0.3 | 0.1 | 0.2 | 0.9 | 0.1 |
| 366.3 | A | 4.2 | 0.7 | 0.6 | 0.1 | 0.3 | 0.1 |
| 379.8 | A | 0.7 | 1.6 | 0.5 | 0.7 | 0.0 | 1.7 |
| 381.6 | A | 1.1 | 0.0 | 0.0 | 0.6 | 0.0 | 5.8 |
| 383.6 | A | 0.8 | 0.2 | 0.0 | 0.2 | 0.2 | 0.4 |
| 385.8 | A | 4.7 | 2.8 | 0.0 | 2.2 | 0.4 | 1.1 |
| 388.6 | A | 0.2 | 2.5 | 0.4 | 0.2 | 0.0 | 0.6 |
| 395.6 | A | 0.0 | 0.0 | 0.1 | 0.0 | 0.7 | 0.6 |
| 396.7 | A | 0.1 | 0.0 | 1.6 | 0.2 | 0.0 | 0.0 |
| 404.0 | A | 5.5 | 1.7 | 1.4 | 0.9 | 0.0 | 0.1 |
| 407.7 | A | 0.3 | 1.8 | 17.4 | 0.3 | 0.0 | 0.0 |
| 415.0 | A | 6.4 | 6.5 | 0.8 | 0.0 | 0.1 | 1.1 |
| 418.4 | A | 0.1 | 5.2 | 0.0 | 0.0 | 0.0 | 0.0 |
| 426.8 | A | 0.9 | 1.9 | 0.0 | 0.0 | 0.4 | 4.1 |
| 432.7 | A | 1.8 | 0.0 | 0.3 | 0.6 | 0.4 | 0.0 |
| 439.9 | A | 2.2 | 0.1 | 1.8 | 0.8 | 0.1 | 0.0 |
| 446.7 | A | 0.0 | 0.9 | 1.4 | 0.1 | 0.9 | 0.0 |
| 449.8 | A | 0.0 | 1.5 | 0.7 | 0.0 | 0.5 | 0.0 |
| 453.4 | A | 0.2 | 0.0 | 0.2 | 0.4 | 0.0 | 0.1 |
| 457.8 | A | 0.0 | 1.6 | 0.1 | 0.7 | 0.0 | 0.0 |
| 467.5 | A | 0.1 | 0.1 | 0.0 | 0.2 | 1.0 | 0.3 |
| 471.6 | A | 0.1 | 0.8 | 4.1 | 0.6 | 0.2 | 0.0 |
| 476.7 | A | 0.0 | 0.3 | 0.1 | 0.0 | 1.1 | 0.2 |
| 484.8 | A | 0.2 | 4.3 | 0.2 | 0.0 | 0.0 | 0.1 |
| 495.2 | A | 0.0 | 0.0 | 1.0 | 0.0 | 0.0 | 0.4 |
| 499.9 | A | 0.5 | 0.3 | 0.5 | 1.8 | 0.2 | 0.0 |
| 506.3 | A | 0.0 | 0.1 | 0.0 | 0.1 | 0.4 | 0.4 |
| 519.5 | A | 2.4 | 6.9 | 7.3 | 0.9 | 0.1 | 0.0 |
| 523.0 | A | 0.2 | 0.0 | 1.2 | 0.7 | 0.7 | 0.2 |
| 528.1 | A | 0.3 | 1.0 | 1.9 | 0.8 | 0.1 | 0.2 |
| 535.4 | A | 0.2 | 0.4 | 27.8 | 0.2 | 0.0 | 0.0 |
| 547.1 | A | 0.9 | 0.0 | 0.0 | 0.2 | 0.0 | 0.2 |
| 552.3 | A | 0.0 | 0.0 | 0.1 | 0.0 | 0.1 | 0.8 |
| 563.7 | A | 0.2 | 2.3 | 2.2 | 0.1 | 0.0 | 0.0 |
| 574.9 | A | 0.0 | 0.0 | 0.0 | 0.0 | 0.5 | 0.1 |
| 585.8 | A | 0.0 | 0.2 | 6.4 | 0.0 | 0.0 | 0.0 |
| 588.2 | A | 0.1 | 0.0 | 1.0 | 0.3 | 3.9 | 3.1 |
| 588.4 | A | 0.1 | 7.6 | 3.9 | 4.4 | 0.1 | 0.4 |
| 602.3 | A | 0.0 | 0.3 | 0.1 | 0.2 | 0.0 | 0.0 |
| 606.8 | A | 19.9 | 18.4 | 67.1 | 0.0 | 0.0 | 0.0 |
| 610.6 | A | 8.8 | 0.5 | 0.6 | 0.7 | 0.0 | 0.0 |
| 615.7 | A | 0.2 | 0.0 | 0.0 | 0.0 | 4.2 | 0.3 |
| 620.7 | A | 5.4 | 2.0 | 15.1 | 0.2 | 0.0 | 0.0 |
| 635.4 | A | 3.2 | 5.2 | 18.7 | 0.0 | 0.0 | 0.1 |
| 637.9 | A | 8.1 | 0.6 | 61.6 | 1.0 | 0.1 | 0.0 |
| 658.1 | A | 0.0 | 0.5 | 2.3 | 0.0 | 2.6 | 0.0 |
| 671.6 | A | 0.8 | 0.5 | 1.4 | 0.0 | 0.0 | 0.0 |
| 692.3 | A | 3.0 | 3.2 | 2.1 | 0.0 | 0.1 | 0.0 |
| 693.8 | A | 94.5 | 100.0 | 69.0 | 0.4 | 0.0 | 0.0 |
| 703.4 | A | 0.0 | 0.5 | 0.3 | 0.2 | 0.1 | 0.1 |
| 705.7 | A | 3.7 | 0.3 | 1.0 | 0.0 | 0.0 | 0.0 |
| 718.8 | A | 0.0 | 2.1 | 1.0 | 0.0 | 0.1 | 0.4 |
| 734.5 | A | 27.2 | 3.2 | 25.7 | 0.0 | 0.0 | 0.0 |
| 742.2 | A | 3.5 | 0.3 | 0.0 | 0.5 | 0.3 | 0.0 |
| 766.2 | A | 1.6 | 5.9 | 9.6 | 0.5 | 0.0 | 0.0 |
| 784.1 | A | 3.6 | 1.2 | 5.2 | 0.4 | 0.0 | 0.1 |
| 894.1 | A | 4.2 | 0.4 | 5.9 | 0.1 | 0.1 | 0.0 |
| 948.5 | A | 0.0 | 0.0 | 1.7 | 1.0 | 0.0 | 0.0 |

The polar modes' values are for transverse waves, and a geometry that makes a longitudinal or an oblique wave would shift them.

The Raman tensors are static ones, which hold for a laser well below the crystal's electronic transitions. On its k-mesh, r²SCAN+rVV10+U gives a gap of 1.63 eV and a smallest direct gap of 1.85 eV. The HSE06 run for the field gives a gap of 1.67 eV on its own mesh. The laser's 2.33 eV is above every gap calculated here, so the crystal is likely to absorb the light and scatter it resonantly.

These gaps are only a guide to where absorption starts, since semilocal functionals tend to make gaps too small, a k-mesh can miss the band edges, and excitons are left out. The modes' frequencies and symmetries don't depend on the laser, but the strengths are those of scattering far from resonance, and a spectrum measured with this laser may have different ones.

A band gap doesn't give the energies of any transitions within the d shell of Fe and the d shell of Mn, which can lie below it. One near the laser's energy could change the lines' strengths.

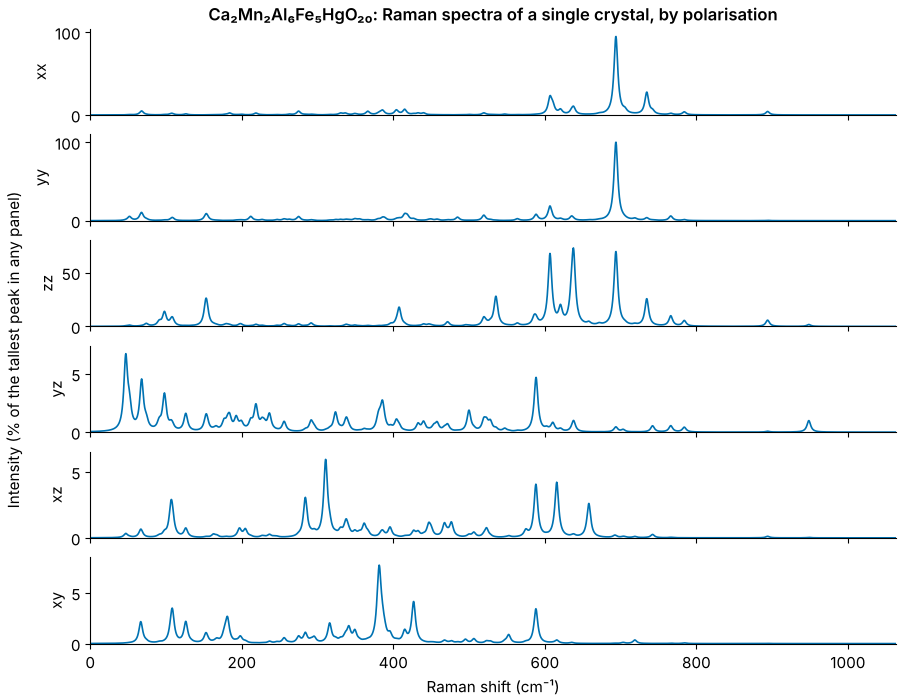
The Raman spectra of a single crystal of ordering F1-2 (P1) at 532 nm and 300 K, with resonance left out. Each panel's two letters are the Cartesian axes along which the incoming and the scattered light are polarised, and each has its own scale. Lines are drawn 6 cm⁻¹ wide.
